# Growing a film: the amorphous limit and substrates: MnAg2B12O21, polymorph S1

The nominal charges in MnAg2B12O21 are Mn +2, Ag +2, B +3 and O -2.

Five copies of S1, of 108 atoms each, were melted in the learned potential at 3200 K, which is superheated and no melting point, and held there for 8 ps. Each liquid was relaxed as it stood, and also cooled from 2400 to 640 K at 55 K/ps and then relaxed.

To melt it, the crystal was expanded and heated in steps. The slowest element's mean square displacement in each step, as the median of the five, and then in each held liquid over its second half:
```
1200 K  0.88 Å²
1600 K  0.52 Å²
2000 K  1.37 Å²
2500 K  1.68 Å²
3200 K  6.62 Å²
in the liquids: 12.7 12.3 10.4 7.5 6.7 Å²
```

Energies in meV/atom at 0 K. Strongest Bragg peak (S1 has 0.37; above 0.5 not counted as a glass, a test that a recrystallised sample would pass here). Share of the nominal anions bonded to another one.
```
melt  quench   E - E(S1)  V/V(S1)  Bragg peak  paired anions
   1  at once     +138.2     1.17        0.13           0.03
   2  at once      +98.1     1.20        0.14           0.03
   3  at once      +76.5     1.17        0.11           0.03
   4  at once     +142.1     1.27        0.15           0.03
   5  at once     +111.5     1.15        0.14           0.03
   1  cooled       +51.2     1.24        0.22           0.03
   2  cooled       +52.5     1.27        0.15           0.03
   3  cooled       +69.8     1.33        0.14           0.03
   4  cooled       +62.4     1.23        0.12           0.03
   5  cooled       +78.6     1.31        0.18           0.06
at once: 5 glasses, lowest +76.5, mean +113.3, standard deviation 27.6
cooled: 5 glasses, lowest +51.2, mean +62.9, standard deviation 11.6
```

The samples are small and were cooled in picoseconds, so a real amorphous film would lie lower, and the limit is an upper bound. The standard deviation is between melts, and leaves out the error of the potential. Only lattices were compared, with nothing calculated of the interface or of reactions at it. Matches in large cells often arise by chance.

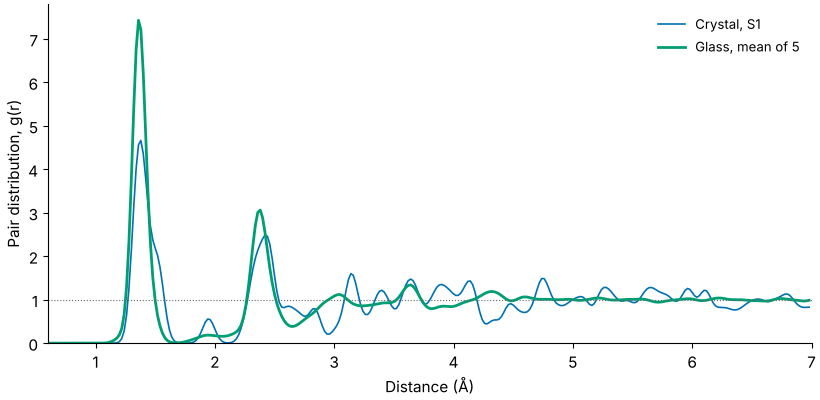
The pair distribution of all atoms in S1 and in the cooled glasses, broadened by 0.05 Å.

Each close polymorph's matches follow. Planes are indexed in the conventional cell on the first line, and a positive strain stretches the film.

```
S1: P-3, a b c 9.359 9.359 4.757, angles 90.0 90.0 120.0, from DFT
substrate  face        film plane  cells, film:substrate  area (Å²)  film's strains (%)
KBr        (0 0 1)     (1 0 0)                       1:2       42.7  -1.23 -2.83
SiC        (0 0 0 1)   (0 0 1)                       1:9       73.6  -1.47 -1.47
AlN        (0 0 0 1)   (0 0 1)                       1:9       75.0  -0.59 -0.59
LaAlO3     (0 0 0 1)   (0 0 1)                       1:3       74.4  -0.97 -0.97
CdTe       (1 1 1)     (0 0 1)                       1:4       73.7  -1.43 -1.43
Al2O3      (0 0 0 1)   (0 0 1)                       1:4       78.1  +1.49 +1.49
substrates that match: 12 of 29, the first 6 shown
```

```
S3: P1, a b c 7.137 7.498 7.987, angles 79.3 72.1 66.6, from DFT
substrate  face        film plane  cells, film:substrate  area (Å²)  film's strains (%)
MgF2       (1 1 0)     (0 0 1)                       2:5       98.4  +1.67 -1.40
NaCl       (0 0 1)     (0 1 0)                       2:7      107.9  +1.68 -2.21
Al2O3      (0 1 -1 2)  (0 0 1)                       2:4       97.2  +1.25 -2.22
TiO2       (1 1 0)     (0 0 1)                       2:5       95.6  -0.07 -2.56
SrTiO3     (0 0 1)     (0 1 0)                       2:7      106.3  +0.95 -2.91
Cu         (1 1 1)     (0 0 1)                      2:18       98.8  +2.99 -2.29
substrates that match: 9 of 29, the first 6 shown
```

```
S2: P1, a b c 4.667 9.271 9.416, angles 60.6 89.9 89.2, from DFT
substrate  face        film plane  cells, film:substrate  area (Å²)  film's strains (%)
KBr        (0 0 1)     (0 0 1)                       1:2       42.7  +0.20 -1.41
CdTe       (0 0 1)     (0 0 1)                       1:2       42.6  -0.01 -1.62
MgF2       (0 0 1)     (0 0 1)                       1:2       42.2  -0.39 -1.99
TiO2       (0 0 1)     (0 0 1)                       1:2       42.0  -0.66 -2.25
SiC        (0 0 0 1)   (1 0 0)                       1:9       73.6  -0.53 -2.60
MgO        (0 0 1)     (0 1 0)                      2:10       87.6  +0.31 -0.58
substrates that match: 11 of 29, the first 6 shown
```

```
S11: P1, a b c 6.274 7.906 8.341, angles 68.9 78.9 82.0, from DFT
substrate  face        film plane  cells, film:substrate  area (Å²)  film's strains (%)
SiC        (0 0 0 1)   (0 1 0)                       1:6       49.1  -1.87 -2.54
AlN        (0 0 0 1)   (0 1 0)                       1:6       50.0  -1.00 -1.67
LaAlO3     (0 0 0 1)   (1 1 1)                       1:3       74.4  +0.81 -2.14
CdTe       (1 1 1)     (1 1 1)                       1:4       73.7  +0.34 -2.59
CaF2       (1 1 0)     (0 1 0)                       2:5      103.6  +1.39 -0.51
Si         (1 1 0)     (0 1 0)                       2:5      104.4  +1.80 -0.11
substrates that match: 8 of 29, the first 6 shown
```

```
S5: P1, a b c 7.364 7.838 8.254, angles 80.7 68.7 63.3, from DFT
substrate  face        film plane  cells, film:substrate  area (Å²)  film's strains (%)
MgO        (1 1 1)     (1 0 1)                       1:9       68.3  +2.32 -1.25
SiC        (0 0 0 1)   (1 1 0)                       1:8       65.5  +2.81 -1.90
Au         (1 1 1)     (0 1 0)                      2:15      109.3  -1.37 -2.14
Ge         (0 0 1)     (0 1 0)                       2:7      111.9  +1.23 -2.43
GaAs       (0 0 1)     (0 1 0)                       2:7      111.7  +1.14 -2.51
Cu         (1 1 1)     (0 1 0)                      2:21      115.3  +2.64 -0.86
substrates that match: 9 of 29, the first 6 shown
```

```
S7: P1, a b c 4.650 9.340 9.399, angles 60.4 88.6 89.4, from DFT
substrate  face        film plane  cells, film:substrate  area (Å²)  film's strains (%)
KBr        (0 0 1)     (0 0 1)                       1:2       42.7  -0.22 -1.39
CdTe       (0 0 1)     (0 0 1)                       1:2       42.6  -0.42 -1.60
MgF2       (0 0 1)     (0 0 1)                       1:2       42.2  -0.80 -1.97
TiO2       (0 0 1)     (0 0 1)                       1:2       42.0  -1.07 -2.24
InP        (0 0 1)     (0 0 1)                       2:5       86.6  +0.46 -0.72
MgO        (0 0 1)     (0 1 1)                      2:10       87.6  +0.96 -0.97
substrates that match: 7 of 29, the first 6 shown
```

```
F1: P1, a b c 6.762 7.136 8.355, angles 67.7 82.8 88.3, from DFT, at this ordering's positions with shared sites taken as one
substrate  face        film plane  cells, film:substrate  area (Å²)  film's strains (%)
AlN        (0 0 0 1)   (1 0 0)                      2:13      108.3  -0.06 -1.80
Cu         (1 1 1)     (0 0 1)                      2:17       93.3  -1.38 -1.90
ZnO        (0 0 0 1)   (1 0 0)                      2:12      108.5  +0.60 -2.28
MgF2       (1 1 0)     (0 0 1)                       2:5       98.4  +2.49 -0.43
TiO2       (1 1 0)     (0 0 1)                       2:5       95.6  +1.85 -2.66
SiC        (0 0 0 1)   (1 0 0)                      2:13      106.4  -0.94 -2.67
substrates that match: 15 of 29, the first 6 shown
```

```
S38: Cm, a b c 9.395 16.616 4.682, angles 90.0 90.8 90.0, from DFT
substrate  face        film plane  cells, film:substrate  area (Å²)  film's strains (%)
KBr        (0 0 1)     (0 1 0)                       1:2       42.7  -0.70 -2.16
CdTe       (0 0 1)     (0 1 0)                       1:2       42.6  -0.91 -2.36
MgF2       (0 0 1)     (0 1 0)                       1:2       42.2  -1.29 -2.73
TiO2       (0 0 1)     (0 1 0)                       1:2       42.0  -1.55 -3.00
MgO        (0 0 1)     (0 1 0)                      2:10       87.6  +0.56 -0.92
Al2O3      (0 0 0 1)   (0 0 1)                       1:4       78.1  +1.11 -0.98
substrates that match: 9 of 29, the first 6 shown
```

```
S86: P1, a b c 8.323 8.377 8.669, angles 113.1 116.1 96.4, from DFT
substrates that match: 0 of 29
```

Those substrates' conventional cells, in Å, as relaxed in r²SCAN+rVV10:
```
KBr      Fm-3m     6.537 6.537 6.537
SiC      P6_3mc    3.074 3.074 10.063
AlN      P6_3mc    3.101 3.101 4.969
LaAlO3   R-3c      5.351 5.351 13.075
CdTe     F-43m     6.523 6.523 6.523
Al2O3    R-3c      4.750 4.750 12.962
MgF2     P4_2/mnm  4.595 4.595 3.030
NaCl     Fm-3m     5.551 5.551 5.551
TiO2     P4_2/mnm  4.583 4.583 2.951
SrTiO3   Pm-3m     3.897 3.897 3.897
Cu       Fm-3m     3.561 3.561 3.561
MgO      Fm-3m     4.187 4.187 4.187
CaF2     Fm-3m     5.413 5.413 5.413
Si       Fd-3m     5.434 5.434 5.434
Au       Fm-3m     4.103 4.103 4.103
Ge       Fd-3m     5.654 5.654 5.654
GaAs     F-43m     5.649 5.649 5.649
InP      F-43m     5.887 5.887 5.887
ZnO      P6_3mc    3.231 3.231 5.201
```
